# Powder patterns and thermal motion: Lu6GeAu, polymorph F1

DFT here is VASP in r²SCAN+rVV10.

Lu6GeAu is treated as an alloy, with no charges.

The phonons here are calculated in the learned interatomic potential that was used for the structure search.

A powder pattern is how a laboratory would recognise the phase. The lines' places follow from the cell by Bragg's law, λ = 2d sin θ, and their strengths from the structure factor F = Σ f·exp(−2π² g·U·g)·exp(2πi g·r), summed over the atoms. Here g is the reciprocal vector of length 1/d, r an atom's place, U its tensor of mean square displacements, and f its scattering strength. For X-rays f starts at the atomic number and falls with sin θ/λ, and for neutrons it's a fixed length, which doesn't grow with the atomic number. Both come from standard tables for neutral, natural atoms. The wavelength is set to λ = 1.5406 Å (copper Kα₁) throughout.

Polymorph F1 is an ensemble of orderings. Patterns were simulated for ordering F1-1 (Pmc2_1, 32 atoms) and ordering F1-9 (P1, 64 atoms), which stand for 87% and 12% of its weight at 300 K, each for itself and for any uncalculated orderings that are assigned to it. The drawn pattern is their sum with those weights. Each is a periodic ordering, so disorder within a crystal isn't included.

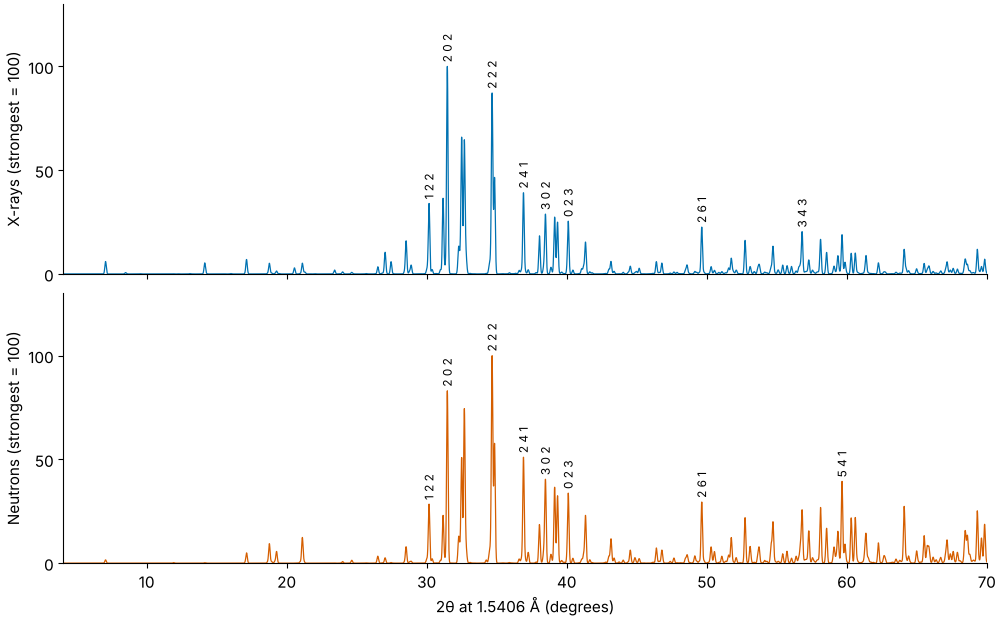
The calculated powder pattern of ordering F1-1 and ordering F1-9, added by their weights as separate crystallites, for X-rays (top) and neutrons (bottom). Lines are given a full width of 0.12°, and some strong peaks are labelled, in the conventional cell of ordering F1-1, by the reflection that adds the most at their top.

## Ordering F1-1

DFT's static cell, in Pmc2_1, has a = 9.162, b = 12.468 and c = 7.193 Å, with α = 90.0°, β = 90.0° and γ = 90.0°. The thermal strain comes from the learned potential's phonons in twelve strained cells. To first order it is the elastic compliance times Σ E·γ/V, where E is a mode's energy with its zero-point part, γ its Grüneisen tensor and V the volume. At 300 K that gives 0.42%, 0.22% and 0.39% along a, b and c. The cell then has a = 9.200, b = 12.496 and c = 7.221 Å, with α = 90.0°, β = 90.0° and γ = 90.0°, which is 1.0% larger in volume. The fractional coordinates are left as DFT's.

### Thermal motion

An atom of mass m has U = Σ E·e·e*/(m·ω²), averaged over the mesh's wave vectors and summed over the branches, where E is a mode's energy with its zero-point part and e the atom's part of its eigenvector. These come from the learned potential's harmonic phonons, on a mesh of 10×8×6. A finite mesh misses a little of the longest waves' motion. At 300 K the distinct sites have the following, in Å², with B = 8π²U for the mean.

| Element and Wyckoff letter | x | y | z | Least U | Middle | Greatest | Mean U | B |
| --- | --- | --- | --- | --- | --- | --- | --- | --- |
| Ge b | 0.5000 | 0.1672 | 0.3591 | 0.0066 | 0.0094 | 0.0101 | 0.0087 | 0.69 |
| Ge a | 0.0000 | 0.9128 | 0.6102 | 0.0065 | 0.0099 | 0.0109 | 0.0091 | 0.72 |
| Lu c | 0.6976 | 0.2853 | 0.5901 | 0.0077 | 0.0093 | 0.0098 | 0.0089 | 0.71 |
| Lu c | 0.3045 | 0.7972 | 0.5488 | 0.0077 | 0.0089 | 0.0112 | 0.0093 | 0.73 |
| Lu b | 0.5000 | 0.9503 | 0.2036 | 0.0075 | 0.0086 | 0.0110 | 0.0090 | 0.71 |
| Lu a | 0.0000 | 0.1675 | 0.7447 | 0.0079 | 0.0086 | 0.0140 | 0.0102 | 0.80 |
| Lu c | 0.1918 | 0.5334 | 0.4667 | 0.0081 | 0.0093 | 0.0109 | 0.0094 | 0.74 |
| Lu c | 0.7980 | 0.0462 | 0.4064 | 0.0076 | 0.0087 | 0.0107 | 0.0090 | 0.71 |
| Lu a | 0.0000 | 0.7017 | 0.7983 | 0.0086 | 0.0099 | 0.0110 | 0.0098 | 0.78 |
| Lu b | 0.5000 | 0.5808 | 0.7466 | 0.0090 | 0.0098 | 0.0122 | 0.0103 | 0.82 |
| Au a | 0.0000 | 0.3917 | 0.6801 | 0.0088 | 0.0102 | 0.0127 | 0.0106 | 0.84 |
| Au b | 0.5000 | 0.6382 | 0.3662 | 0.0085 | 0.0101 | 0.0104 | 0.0096 | 0.76 |

| T (K) | Mean U of Ge | Mean U of Lu | Mean U of Au |
| --- | --- | --- | --- |
| 0 | 0.0018 | 0.0013 | 0.0012 |
| 100 | 0.0034 | 0.0033 | 0.0035 |
| 200 | 0.0061 | 0.0063 | 0.0068 |
| 300 | 0.0089 | 0.0094 | 0.0101 |
| 400 | 0.0117 | 0.0125 | 0.0134 |
| 600 | 0.0175 | 0.0187 | 0.0201 |
| 900 | 0.0262 | 0.0279 | 0.0302 |

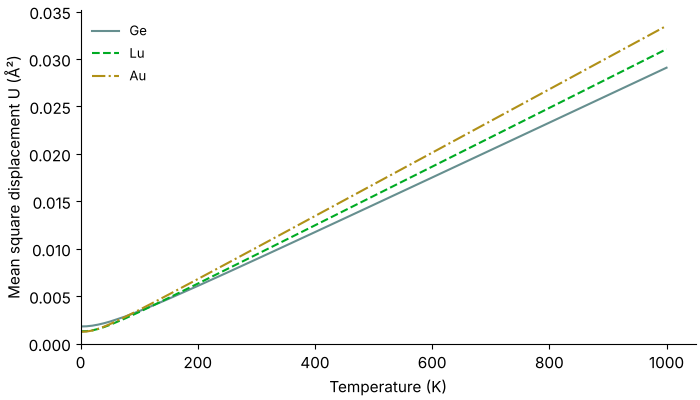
The harmonic mean square displacement along one direction in ordering F1-1, averaged over directions and over each element's atoms. What remains at 0 K is zero-point motion.

### The strongest X-ray line, worked through

For 2 0 2, d = 2.8402 Å, so 2θ = 31.47° and sin θ/λ = 0.1760 per Å. Each element's sum is over its atoms in the calculated cell of 32, and holds their phases and thermal factors.

| Element | f (electrons) | Sum, real part | Imaginary part |
| --- | --- | --- | --- |
| Ge | 26.45 | −0.025 | 0.006 |
| Lu | 61.69 | −14.807 | −0.217 |
| Au | 69.25 | −1.462 | −0.442 |

Adding f times each sum gives |F| = 1016.3 electrons. The line's strength is |F|² times the number of equivalent reflections, 4, times the Lorentz and polarisation factor (1 + cos²2θ)/(sin²θ·cos θ) = 24.4. Neutrons have the same form without the factor 1 + cos²2θ.

### Lines

From 2θ = 3.1° to 70°, 157 distinct reflections reach 1% of the strongest for X-rays or for neutrons. These are the 150 strongest. Reflections that overlap are listed apart.

| h k l | d (Å) | 2θ (°) | Equivalents | X-ray F (electrons) | X-ray strength (strongest = 100) | Neutron F (fm) | Neutron strength (strongest = 100) |
| --- | --- | --- | --- | --- | --- | --- | --- |
| 0 1 0 | 12.4957 | 7.07 | 2 | 84.5 | 7.4 | 5.8 | 2.1 |
| 0 1 1 | 6.2524 | 14.15 | 4 | 113.6 | 6.6 | 3.0 | 0.3 |
| 1 1 1 | 5.1712 | 17.13 | 8 | 102.5 | 7.3 | 4.8 | 1.0 |
| 1 2 0 | 5.1686 | 17.14 | 4 | 62.4 | 1.3 | 15.9 | 5.3 |
| 0 2 1 | 4.7249 | 18.77 | 4 | 150.5 | 6.5 | 26.9 | 12.7 |
| 2 0 0 | 4.6000 | 19.28 | 2 | 113.1 | 1.7 | 30.2 | 7.6 |
| 2 1 0 | 4.3168 | 20.56 | 4 | 124.9 | 3.7 | 1.1 | 0.0 |
| 1 2 1 | 4.2030 | 21.12 | 8 | 120.2 | 6.5 | 24.3 | 16.6 |
| 1 3 0 | 3.7945 | 23.43 | 4 | 112.0 | 2.3 | 2.9 | 0.1 |
| 2 1 1 | 3.7053 | 24.00 | 8 | 60.0 | 1.2 | 6.8 | 1.0 |
| 0 3 1 | 3.6081 | 24.65 | 4 | 54.8 | 0.5 | 11.9 | 1.5 |
| 1 0 2 | 3.3611 | 26.50 | 4 | 45.2 | 0.3 | 17.0 | 2.6 |
| 1 3 1 | 3.3590 | 26.51 | 8 | 121.4 | 4.1 | 9.9 | 1.8 |
| 2 2 1 | 3.2960 | 27.03 | 8 | 216.4 | 12.5 | 13.8 | 3.3 |
| 1 1 2 | 3.2458 | 27.46 | 8 | 167.8 | 7.3 | 4.6 | 0.4 |
| 0 2 2 | 3.1262 | 28.53 | 4 | 393.0 | 18.5 | 36.2 | 10.3 |
| 0 4 0 | 3.1239 | 28.55 | 2 | 165.9 | 1.6 | 10.1 | 0.4 |
| 2 3 0 | 3.0876 | 28.89 | 4 | 210.4 | 5.1 | 12.3 | 1.2 |
| 1 2 2 | 2.9600 | 30.17 | 8 | 450.2 | 43.0 | 52.2 | 38.6 |
| 0 4 1 | 2.8671 | 31.17 | 4 | 684.2 | 46.3 | 68.5 | 31.3 |
| 2 0 2 | 2.8402 | 31.47 | 4 | 1016.3 | 100.0 | 118.2 | 91.5 |
| 2 3 1 | 2.8390 | 31.49 | 8 | 279.4 | 15.1 | 27.9 | 10.2 |
| 2 1 2 | 2.7696 | 32.30 | 8 | 247.8 | 11.2 | 32.2 | 12.9 |
| 3 1 1 | 2.7533 | 32.49 | 8 | 118.2 | 2.5 | 15.7 | 3.0 |
| 3 2 0 | 2.7529 | 32.50 | 4 | 923.4 | 77.0 | 99.4 | 60.8 |
| 1 4 1 | 2.7373 | 32.69 | 8 | 672.8 | 80.8 | 90.6 | 100.0 |
| 0 3 2 | 2.7283 | 32.80 | 4 | 273.4 | 6.6 | 28.6 | 5.0 |
| 1 3 2 | 2.6157 | 34.25 | 8 | 44.5 | 0.3 | 13.6 | 2.1 |
| 2 2 2 | 2.5856 | 34.67 | 8 | 653.3 | 67.0 | 86.9 | 82.6 |
| 2 4 0 | 2.5843 | 34.68 | 4 | 710.2 | 39.6 | 93.6 | 47.9 |
| 3 2 1 | 2.5724 | 34.85 | 8 | 588.8 | 53.8 | 81.5 | 71.9 |
| 2 4 1 | 2.4332 | 36.91 | 8 | 594.6 | 48.4 | 83.2 | 67.4 |
| 1 5 0 | 2.4117 | 37.25 | 4 | 187.7 | 2.4 | 37.4 | 6.7 |
| 0 1 3 | 2.3637 | 38.04 | 4 | 355.5 | 8.1 | 49.1 | 11.1 |
| 0 4 2 | 2.3624 | 38.06 | 4 | 439.5 | 12.4 | 52.6 | 12.8 |
| 0 5 1 | 2.3617 | 38.07 | 4 | 225.4 | 3.2 | 19.3 | 1.7 |
| 2 3 2 | 2.3466 | 38.33 | 8 | 93.0 | 1.1 | 15.8 | 2.3 |
| 3 0 2 | 2.3374 | 38.48 | 4 | 732.3 | 33.5 | 107.1 | 51.8 |
| 3 3 1 | 2.3367 | 38.50 | 8 | 121.3 | 1.8 | 11.2 | 1.1 |
| 4 0 0 | 2.3000 | 39.13 | 2 | 1013.6 | 30.9 | 142.2 | 44.3 |
| 3 1 2 | 2.2976 | 39.18 | 8 | 181.0 | 3.9 | 24.6 | 5.3 |
| 1 1 3 | 2.2893 | 39.32 | 8 | 218.5 | 5.7 | 21.2 | 3.9 |
| 1 4 2 | 2.2882 | 39.34 | 8 | 415.2 | 20.5 | 59.6 | 30.8 |
| 1 5 1 | 2.2875 | 39.36 | 8 | 225.2 | 6.0 | 33.8 | 9.9 |
| 0 2 3 | 2.2462 | 40.11 | 4 | 744.1 | 31.5 | 103.3 | 44.8 |
| 2 5 0 | 2.1960 | 41.07 | 4 | 232.7 | 2.9 | 23.8 | 2.3 |
| 3 2 2 | 2.1892 | 41.20 | 8 | 182.0 | 3.6 | 22.7 | 4.1 |
| 1 2 3 | 2.1821 | 41.34 | 8 | 423.3 | 19.1 | 62.1 | 30.6 |
| 2 4 2 | 2.1015 | 43.01 | 8 | 102.5 | 1.0 | 13.7 | 1.4 |
| 2 5 1 | 2.1010 | 43.02 | 8 | 116.1 | 1.3 | 13.9 | 1.4 |
| 3 4 1 | 2.0944 | 43.16 | 8 | 274.9 | 7.3 | 45.8 | 15.4 |
| 0 3 3 | 2.0841 | 43.38 | 4 | 183.1 | 1.6 | 30.2 | 3.3 |
| 0 5 2 | 2.0549 | 44.03 | 4 | 145.5 | 1.0 | 23.6 | 2.0 |
| 1 3 3 | 2.0326 | 44.54 | 8 | 222.0 | 4.4 | 34.0 | 8.1 |
| 2 2 3 | 2.0184 | 44.87 | 8 | 75.6 | 0.5 | 21.4 | 3.1 |
| 4 3 0 | 2.0134 | 44.99 | 4 | 177.9 | 1.4 | 11.0 | 0.4 |
| 1 5 2 | 2.0055 | 45.17 | 8 | 198.7 | 3.4 | 20.5 | 2.9 |
| 1 6 1 | 1.9553 | 46.40 | 8 | 301.4 | 7.5 | 38.9 | 9.9 |
| 4 0 2 | 1.9399 | 46.79 | 4 | 374.1 | 5.6 | 47.5 | 7.2 |
| 0 4 3 | 1.9067 | 47.66 | 4 | 173.2 | 1.2 | 32.6 | 3.3 |
| 2 5 2 | 1.8762 | 48.48 | 8 | 168.2 | 2.1 | 21.9 | 2.9 |
| 3 1 3 | 1.8721 | 48.59 | 8 | 262.6 | 5.1 | 23.8 | 3.4 |
| 4 2 2 | 1.8526 | 49.14 | 8 | 45.9 | 0.2 | 14.7 | 1.3 |
| 4 4 0 | 1.8522 | 49.15 | 4 | 192.4 | 1.3 | 34.1 | 3.4 |
| 2 6 1 | 1.8350 | 49.64 | 8 | 628.3 | 27.8 | 81.7 | 38.7 |
| 3 2 3 | 1.8121 | 50.31 | 8 | 255.0 | 4.4 | 43.1 | 10.5 |
| 0 6 2 | 1.8040 | 50.55 | 4 | 247.9 | 2.1 | 49.6 | 6.9 |
| 0 1 4 | 1.7868 | 51.08 | 4 | 200.0 | 1.3 | 39.7 | 4.4 |
| 1 0 4 | 1.7716 | 51.55 | 4 | 199.9 | 1.3 | 25.5 | 1.8 |
| 1 6 2 | 1.7703 | 51.59 | 8 | 192.6 | 2.4 | 25.6 | 3.6 |
| 5 2 0 | 1.7651 | 51.75 | 4 | 519.4 | 8.6 | 77.9 | 16.4 |
| 2 4 3 | 1.7614 | 51.87 | 8 | 157.5 | 1.6 | 10.8 | 0.6 |
| 1 1 4 | 1.7540 | 52.10 | 8 | 179.8 | 2.0 | 25.8 | 3.6 |
| 0 2 4 | 1.7344 | 52.74 | 4 | 743.6 | 17.0 | 99.3 | 25.8 |
| 0 5 3 | 1.7337 | 52.76 | 4 | 288.8 | 2.6 | 28.8 | 2.2 |
| 3 3 3 | 1.7237 | 53.09 | 8 | 239.5 | 3.5 | 41.8 | 9.0 |
| 5 2 1 | 1.7146 | 53.39 | 8 | 147.1 | 1.3 | 8.5 | 0.4 |
| 3 5 2 | 1.7071 | 53.65 | 8 | 224.3 | 3.0 | 28.0 | 4.0 |
| 1 2 4 | 1.7044 | 53.74 | 8 | 235.5 | 3.3 | 40.6 | 8.4 |
| 2 6 2 | 1.6795 | 54.60 | 8 | 201.6 | 2.3 | 45.8 | 10.4 |
| 3 6 1 | 1.6758 | 54.73 | 8 | 544.6 | 16.7 | 73.2 | 26.4 |
| 2 1 4 | 1.6656 | 55.10 | 8 | 196.1 | 2.1 | 13.1 | 0.8 |
| 0 3 4 | 1.6565 | 55.42 | 4 | 442.1 | 5.4 | 50.1 | 6.1 |
| 4 1 3 | 1.6484 | 55.72 | 8 | 159.4 | 1.4 | 28.2 | 3.8 |
| 4 4 2 | 1.6480 | 55.73 | 8 | 164.3 | 1.5 | 21.5 | 2.2 |
| 4 5 1 | 1.6477 | 55.74 | 8 | 189.4 | 1.9 | 17.7 | 1.5 |
| 5 0 2 | 1.6394 | 56.05 | 4 | 390.2 | 4.1 | 35.2 | 2.9 |
| 1 3 4 | 1.6302 | 56.39 | 8 | 132.1 | 0.9 | 26.4 | 3.3 |
| 5 1 2 | 1.6255 | 56.57 | 8 | 225.4 | 2.7 | 18.0 | 1.5 |
| 2 2 4 | 1.6229 | 56.67 | 8 | 246.7 | 3.2 | 33.5 | 5.2 |
| 2 5 3 | 1.6223 | 56.69 | 8 | 86.1 | 0.4 | 20.6 | 2.0 |
| 2 7 1 | 1.6217 | 56.72 | 8 | 178.7 | 1.7 | 32.7 | 5.0 |
| 3 4 3 | 1.6193 | 56.81 | 8 | 699.3 | 25.3 | 84.8 | 33.5 |
| 4 2 3 | 1.6070 | 57.29 | 8 | 402.6 | 8.2 | 66.7 | 20.4 |
| 0 7 2 | 1.6002 | 57.55 | 4 | 296.7 | 2.2 | 38.4 | 3.4 |
| 5 2 2 | 1.5857 | 58.13 | 8 | 640.4 | 20.2 | 88.2 | 35.0 |
| 1 7 2 | 1.5765 | 58.50 | 8 | 153.6 | 1.1 | 23.1 | 2.4 |
| 0 6 3 | 1.5750 | 58.56 | 4 | 723.2 | 12.7 | 99.0 | 21.8 |
| 0 8 0 | 1.5620 | 59.10 | 2 | 468.3 | 2.6 | 74.2 | 6.0 |
| 2 3 4 | 1.5585 | 59.24 | 8 | 139.4 | 0.9 | 29.8 | 3.9 |
| 3 0 4 | 1.5558 | 59.36 | 4 | 556.4 | 7.3 | 78.0 | 13.2 |
| 3 6 2 | 1.5549 | 59.39 | 8 | 212.9 | 2.1 | 29.8 | 3.8 |
| 5 4 1 | 1.5486 | 59.66 | 8 | 714.7 | 23.7 | 110.5 | 52.7 |
| 4 3 3 | 1.5444 | 59.84 | 8 | 85.0 | 0.3 | 19.3 | 1.6 |
| 3 1 4 | 1.5439 | 59.86 | 8 | 304.4 | 4.3 | 40.1 | 6.9 |
| 3 7 0 | 1.5428 | 59.91 | 4 | 245.0 | 1.4 | 21.5 | 1.0 |
| 6 0 0 | 1.5333 | 60.31 | 2 | 994.4 | 11.2 | 156.6 | 26.0 |
| 4 5 2 | 1.5324 | 60.35 | 8 | 126.5 | 0.7 | 22.1 | 2.1 |
| 0 8 1 | 1.5267 | 60.61 | 4 | 750.0 | 12.6 | 116.6 | 28.6 |
| 5 3 2 | 1.5255 | 60.66 | 8 | 75.1 | 0.3 | 20.9 | 1.8 |
| 2 7 2 | 1.5114 | 61.28 | 8 | 159.1 | 1.1 | 34.9 | 5.1 |
| 3 2 4 | 1.5097 | 61.36 | 8 | 181.9 | 1.4 | 33.8 | 4.7 |
| 4 6 1 | 1.5097 | 61.36 | 8 | 256.1 | 2.9 | 35.6 | 5.2 |
| 3 5 3 | 1.5092 | 61.38 | 8 | 375.9 | 6.2 | 43.2 | 7.7 |
| 1 8 1 | 1.5061 | 61.52 | 8 | 124.2 | 0.7 | 28.9 | 3.4 |
| 2 6 3 | 1.4900 | 62.26 | 8 | 396.4 | 6.6 | 57.1 | 13.2 |
| 5 5 0 | 1.4817 | 62.65 | 4 | 199.6 | 0.8 | 42.4 | 3.6 |
| 2 4 4 | 1.4800 | 62.73 | 8 | 126.4 | 0.7 | 25.1 | 2.5 |
| 0 5 4 | 1.4634 | 63.52 | 4 | 167.5 | 0.6 | 27.7 | 1.5 |
| 5 1 3 | 1.4519 | 64.08 | 8 | 195.3 | 1.5 | 26.9 | 2.8 |
| 5 4 2 | 1.4517 | 64.10 | 8 | 514.2 | 10.5 | 82.0 | 26.1 |
| 5 5 1 | 1.4515 | 64.11 | 8 | 260.2 | 2.7 | 43.8 | 7.4 |
| 2 8 1 | 1.4489 | 64.23 | 8 | 284.7 | 3.2 | 29.3 | 3.3 |
| 1 5 4 | 1.4453 | 64.41 | 8 | 217.9 | 1.9 | 34.1 | 4.5 |
| 0 7 3 | 1.4338 | 64.99 | 4 | 383.3 | 2.8 | 63.4 | 7.6 |
| 5 2 3 | 1.4234 | 65.53 | 8 | 400.3 | 6.0 | 67.0 | 16.9 |
| 4 6 2 | 1.4195 | 65.73 | 8 | 193.6 | 1.4 | 45.6 | 7.8 |
| 3 7 2 | 1.4187 | 65.77 | 8 | 157.5 | 0.9 | 24.6 | 2.3 |
| 1 1 5 | 1.4176 | 65.83 | 8 | 226.6 | 1.9 | 34.0 | 4.3 |
| 1 7 3 | 1.4167 | 65.87 | 8 | 159.9 | 1.0 | 32.5 | 4.0 |
| 1 8 2 | 1.4165 | 65.89 | 8 | 253.5 | 2.4 | 28.1 | 3.0 |
| 6 0 2 | 1.4114 | 66.16 | 4 | 192.7 | 0.7 | 27.5 | 1.4 |
| 0 2 5 | 1.4072 | 66.38 | 4 | 159.8 | 0.5 | 30.4 | 1.7 |
| 3 6 3 | 1.4010 | 66.71 | 8 | 207.5 | 1.6 | 28.7 | 3.0 |
| 2 5 4 | 1.3946 | 67.06 | 8 | 258.2 | 2.4 | 38.1 | 5.3 |
| 3 4 4 | 1.3926 | 67.16 | 8 | 441.3 | 7.0 | 62.8 | 14.3 |
| 0 9 0 | 1.3884 | 67.40 | 2 | 505.3 | 2.3 | 80.5 | 5.9 |
| 4 2 4 | 1.3848 | 67.59 | 8 | 270.8 | 2.6 | 39.8 | 5.7 |
| 4 7 1 | 1.3841 | 67.64 | 8 | 62.1 | 0.1 | 19.4 | 1.3 |
| 5 3 3 | 1.3794 | 67.90 | 8 | 278.1 | 2.7 | 42.8 | 6.6 |
| 5 5 2 | 1.3708 | 68.38 | 8 | 228.8 | 1.8 | 29.7 | 3.1 |
| 2 1 5 | 1.3697 | 68.44 | 8 | 408.7 | 5.8 | 63.7 | 14.4 |
| 2 8 2 | 1.3686 | 68.50 | 8 | 313.2 | 3.4 | 46.7 | 7.7 |
| 3 8 1 | 1.3667 | 68.61 | 8 | 393.2 | 5.3 | 68.9 | 16.7 |
| 0 9 1 | 1.3634 | 68.80 | 4 | 269.9 | 1.2 | 44.4 | 3.5 |
| 5 6 1 | 1.3544 | 69.32 | 8 | 657.7 | 14.5 | 97.5 | 33.1 |
| 6 4 1 | 1.3521 | 69.46 | 8 | 196.4 | 1.3 | 18.5 | 1.2 |
| 1 3 5 | 1.3498 | 69.59 | 8 | 157.7 | 0.8 | 19.0 | 1.3 |
| 1 6 4 | 1.3494 | 69.62 | 8 | 323.1 | 3.5 | 65.7 | 14.9 |
| 2 2 5 | 1.3456 | 69.84 | 8 | 500.8 | 8.3 | 82.9 | 23.7 |

## Ordering F1-9

DFT's static cell, in P1, has a = 11.676, b = 11.686 and c = 14.294 Å, with α = 107.2°, β = 107.6° and γ = 104.4°. The thermal strain comes from the learned potential's phonons in twelve strained cells. To first order it is the elastic compliance times Σ E·γ/V, where E is a mode's energy with its zero-point part, γ its Grüneisen tensor and V the volume. At 300 K that gives 0.39%, 0.39% and 0.35% along a, b and c. The cell then has a = 11.721, b = 11.732 and c = 14.344 Å, with α = 107.3°, β = 107.6° and γ = 104.3°, which is 1.0% larger in volume. The fractional coordinates are left as DFT's.

### Thermal motion

An atom of mass m has U = Σ E·e·e*/(m·ω²), averaged over the mesh's wave vectors and summed over the branches, where E is a mode's energy with its zero-point part and e the atom's part of its eigenvector. These come from the learned potential's harmonic phonons, on a mesh of 6×6×6. A finite mesh misses a little of the longest waves' motion. At 300 K the distinct sites have the following, in Å², with B = 8π²U for the mean.

| Element and Wyckoff letter | x | y | z | Least U | Middle | Greatest | Mean U | B |
| --- | --- | --- | --- | --- | --- | --- | --- | --- |
| Ge a | 0.8704 | 0.8563 | 0.0816 | 0.0066 | 0.0095 | 0.0121 | 0.0094 | 0.74 |
| Ge a | 0.2798 | 0.7771 | 0.1580 | 0.0071 | 0.0098 | 0.0123 | 0.0097 | 0.77 |
| Ge a | 0.1123 | 0.6101 | 0.3384 | 0.0065 | 0.0090 | 0.0110 | 0.0088 | 0.70 |
| Ge a | 0.7845 | 0.7708 | 0.4199 | 0.0064 | 0.0094 | 0.0102 | 0.0087 | 0.68 |
| Ge a | 0.3581 | 0.3699 | 0.0834 | 0.0067 | 0.0092 | 0.0114 | 0.0091 | 0.72 |
| Ge a | 0.6077 | 0.6113 | 0.6056 | 0.0082 | 0.0089 | 0.0120 | 0.0097 | 0.77 |
| Ge a | 0.0058 | 0.5139 | 0.6667 | 0.0074 | 0.0098 | 0.0136 | 0.0102 | 0.81 |
| Ge a | 0.2647 | 0.2817 | 0.4167 | 0.0067 | 0.0090 | 0.0106 | 0.0087 | 0.69 |
| Lu a | 0.2440 | 0.5488 | 0.1980 | 0.0072 | 0.0092 | 0.0112 | 0.0092 | 0.73 |
| Lu a | 0.2892 | 0.9818 | 0.7143 | 0.0076 | 0.0091 | 0.0102 | 0.0090 | 0.71 |
| Lu a | 0.2738 | 0.5819 | 0.7903 | 0.0073 | 0.0099 | 0.0107 | 0.0093 | 0.74 |
| Lu a | 0.8405 | 0.5317 | 0.3040 | 0.0074 | 0.0088 | 0.0113 | 0.0092 | 0.73 |
| Lu a | 0.1339 | 0.6320 | 0.5552 | 0.0082 | 0.0097 | 0.0121 | 0.0100 | 0.79 |
| Lu a | 0.0471 | 0.0417 | 0.2973 | 0.0080 | 0.0085 | 0.0116 | 0.0093 | 0.74 |
| Lu a | 0.3426 | 0.8363 | 0.4137 | 0.0085 | 0.0088 | 0.0155 | 0.0109 | 0.86 |
| Lu a | 0.9686 | 0.9654 | 0.6700 | 0.0085 | 0.0096 | 0.0127 | 0.0103 | 0.81 |
| Lu a | 0.3004 | 0.1057 | 0.9683 | 0.0079 | 0.0097 | 0.0099 | 0.0092 | 0.72 |
| Lu a | 0.3472 | 0.5489 | 0.4490 | 0.0074 | 0.0093 | 0.0112 | 0.0093 | 0.73 |
| Lu a | 0.0534 | 0.8496 | 0.4507 | 0.0077 | 0.0091 | 0.0105 | 0.0091 | 0.72 |
| Lu a | 0.6056 | 0.7977 | 0.9679 | 0.0075 | 0.0097 | 0.0101 | 0.0091 | 0.72 |
| Lu a | 0.1020 | 0.9058 | 0.0440 | 0.0077 | 0.0093 | 0.0113 | 0.0094 | 0.74 |
| Lu a | 0.6338 | 0.8237 | 0.5399 | 0.0076 | 0.0101 | 0.0104 | 0.0093 | 0.74 |
| Lu a | 0.3249 | 0.1221 | 0.5269 | 0.0081 | 0.0090 | 0.0098 | 0.0089 | 0.71 |
| Lu a | 0.4064 | 0.6035 | 0.0458 | 0.0075 | 0.0092 | 0.0111 | 0.0093 | 0.73 |
| Lu a | 0.0506 | 0.7435 | 0.1988 | 0.0072 | 0.0091 | 0.0110 | 0.0091 | 0.72 |
| Lu a | 0.4826 | 0.7792 | 0.7139 | 0.0076 | 0.0097 | 0.0104 | 0.0092 | 0.73 |
| Lu a | 0.0868 | 0.7818 | 0.7903 | 0.0073 | 0.0096 | 0.0114 | 0.0094 | 0.74 |
| Lu a | 0.0273 | 0.3380 | 0.3016 | 0.0074 | 0.0087 | 0.0113 | 0.0092 | 0.72 |
| Lu a | 0.2891 | 0.2984 | 0.8236 | 0.0093 | 0.0097 | 0.0125 | 0.0105 | 0.83 |
| Lu a | 0.5863 | 0.0838 | 0.9398 | 0.0095 | 0.0100 | 0.0121 | 0.0105 | 0.83 |
| Lu a | 0.7544 | 0.7431 | 0.2006 | 0.0077 | 0.0089 | 0.0113 | 0.0093 | 0.73 |
| Lu a | 0.9105 | 0.4107 | 0.0800 | 0.0079 | 0.0089 | 0.0146 | 0.0105 | 0.83 |
| Lu a | 0.7535 | 0.0524 | 0.2167 | 0.0084 | 0.0092 | 0.0100 | 0.0092 | 0.72 |
| Lu a | 0.7700 | 0.4681 | 0.7061 | 0.0080 | 0.0099 | 0.0112 | 0.0097 | 0.76 |
| Lu a | 0.7623 | 0.0677 | 0.7815 | 0.0083 | 0.0088 | 0.0104 | 0.0092 | 0.72 |
| Lu a | 0.3390 | 0.0446 | 0.2837 | 0.0084 | 0.0091 | 0.0108 | 0.0094 | 0.74 |
| Lu a | 0.6369 | 0.1340 | 0.5539 | 0.0091 | 0.0101 | 0.0123 | 0.0105 | 0.83 |
| Lu a | 0.5450 | 0.5512 | 0.3006 | 0.0081 | 0.0087 | 0.0128 | 0.0099 | 0.78 |
| Lu a | 0.8276 | 0.3325 | 0.4479 | 0.0079 | 0.0087 | 0.0173 | 0.0113 | 0.89 |
| Lu a | 0.4433 | 0.4496 | 0.6655 | 0.0085 | 0.0097 | 0.0121 | 0.0101 | 0.80 |
| Lu a | 0.7870 | 0.5866 | 0.9596 | 0.0076 | 0.0094 | 0.0107 | 0.0092 | 0.73 |
| Lu a | 0.8612 | 0.0398 | 0.4564 | 0.0077 | 0.0080 | 0.0112 | 0.0089 | 0.71 |
| Lu a | 0.5328 | 0.3537 | 0.4536 | 0.0075 | 0.0082 | 0.0122 | 0.0093 | 0.73 |
| Lu a | 0.0863 | 0.2914 | 0.9613 | 0.0080 | 0.0092 | 0.0100 | 0.0091 | 0.71 |
| Lu a | 0.5900 | 0.4021 | 0.0438 | 0.0080 | 0.0087 | 0.0111 | 0.0093 | 0.73 |
| Lu a | 0.1161 | 0.3232 | 0.5418 | 0.0083 | 0.0090 | 0.0107 | 0.0093 | 0.74 |
| Lu a | 0.8287 | 0.6283 | 0.5503 | 0.0076 | 0.0096 | 0.0107 | 0.0093 | 0.73 |
| Lu a | 0.9020 | 0.0887 | 0.0444 | 0.0083 | 0.0087 | 0.0109 | 0.0093 | 0.73 |
| Lu a | 0.5505 | 0.2555 | 0.2166 | 0.0084 | 0.0090 | 0.0102 | 0.0092 | 0.73 |
| Lu a | 0.9674 | 0.2836 | 0.7097 | 0.0082 | 0.0095 | 0.0112 | 0.0096 | 0.76 |
| Lu a | 0.5600 | 0.2556 | 0.7773 | 0.0085 | 0.0089 | 0.0096 | 0.0090 | 0.71 |
| Lu a | 0.5513 | 0.8403 | 0.2887 | 0.0083 | 0.0091 | 0.0106 | 0.0093 | 0.74 |
| Lu a | 0.8015 | 0.7920 | 0.8185 | 0.0080 | 0.0100 | 0.0176 | 0.0119 | 0.94 |
| Lu a | 0.0766 | 0.5807 | 0.9442 | 0.0092 | 0.0102 | 0.0140 | 0.0111 | 0.88 |
| Lu a | 0.2433 | 0.2546 | 0.2018 | 0.0079 | 0.0089 | 0.0115 | 0.0094 | 0.74 |
| Lu a | 0.4241 | 0.9232 | 0.0765 | 0.0085 | 0.0086 | 0.0148 | 0.0106 | 0.84 |
| Au a | 0.3590 | 0.8552 | 0.8579 | 0.0086 | 0.0100 | 0.0114 | 0.0100 | 0.79 |
| Au a | 0.0228 | 0.0189 | 0.8883 | 0.0086 | 0.0102 | 0.0117 | 0.0102 | 0.80 |
| Au a | 0.1304 | 0.1184 | 0.6069 | 0.0082 | 0.0098 | 0.0119 | 0.0100 | 0.79 |
| Au a | 0.4900 | 0.9824 | 0.6384 | 0.0082 | 0.0102 | 0.0132 | 0.0105 | 0.83 |
| Au a | 0.8374 | 0.3422 | 0.8542 | 0.0087 | 0.0095 | 0.0124 | 0.0102 | 0.81 |
| Au a | 0.5145 | 0.5208 | 0.8886 | 0.0081 | 0.0099 | 0.0100 | 0.0093 | 0.74 |
| Au a | 0.7601 | 0.2634 | 0.1554 | 0.0074 | 0.0110 | 0.0119 | 0.0101 | 0.80 |
| Au a | 0.6076 | 0.1083 | 0.3449 | 0.0077 | 0.0111 | 0.0121 | 0.0103 | 0.81 |

| T (K) | Mean U of Ge | Mean U of Lu | Mean U of Au |
| --- | --- | --- | --- |
| 0 | 0.0018 | 0.0013 | 0.0012 |
| 100 | 0.0036 | 0.0034 | 0.0035 |
| 200 | 0.0063 | 0.0065 | 0.0068 |
| 300 | 0.0093 | 0.0096 | 0.0101 |
| 400 | 0.0123 | 0.0128 | 0.0134 |
| 600 | 0.0183 | 0.0191 | 0.0200 |
| 900 | 0.0274 | 0.0286 | 0.0300 |

### The strongest X-ray line, worked through

For 4 0 −2, d = 2.8395 Å, so 2θ = 31.48° and sin θ/λ = 0.1761 per Å. Each element's sum is over its atoms in the calculated cell of 64, and holds their phases and thermal factors.

| Element | f (electrons) | Sum, real part | Imaginary part |
| --- | --- | --- | --- |
| Ge | 26.45 | −0.364 | 1.927 |
| Lu | 61.68 | −29.515 | −1.132 |
| Au | 69.24 | −2.299 | −1.786 |

Adding f times each sum gives |F| = 1994.5 electrons. The line's strength is |F|² times the number of equivalent reflections, 2, times the Lorentz and polarisation factor (1 + cos²2θ)/(sin²θ·cos θ) = 24.4. Neutrons have the same form without the factor 1 + cos²2θ.

### Lines

From 2θ = 3.1° to 70°, 418 distinct reflections reach 1% of the strongest for X-rays or for neutrons. These are the 150 strongest. Reflections that overlap are listed apart.

| h k l | d (Å) | 2θ (°) | Equivalents | X-ray F (electrons) | X-ray strength (strongest = 100) | Neutron F (fm) | Neutron strength (strongest = 100) |
| --- | --- | --- | --- | --- | --- | --- | --- |
| 0 1 0 | 10.4059 | 8.49 | 2 | 168.7 | 10.6 | 1.3 | 0.0 |
| −1 1 2 | 5.1948 | 17.05 | 2 | 141.1 | 1.8 | 32.5 | 6.3 |
| 1 1 1 | 4.7551 | 18.65 | 2 | 282.0 | 6.0 | 50.3 | 12.7 |
| 1 1 −3 | 4.6875 | 18.92 | 2 | 321.8 | 7.6 | 58.6 | 16.8 |
| 2 −2 0 | 4.6295 | 19.16 | 2 | 237.9 | 4.0 | 61.3 | 17.9 |
| 0 2 1 | 4.2370 | 20.95 | 2 | 228.2 | 3.1 | 48.6 | 9.4 |
| 2 0 1 | 4.2229 | 21.02 | 2 | 216.7 | 2.8 | 47.6 | 9.0 |
| 2 0 −3 | 4.1870 | 21.20 | 2 | 280.6 | 4.6 | 49.6 | 9.6 |
| 0 2 −3 | 4.1773 | 21.25 | 2 | 282.0 | 4.6 | 49.9 | 9.7 |
| −1 3 1 | 3.3239 | 26.80 | 2 | 446.7 | 7.1 | 30.8 | 2.4 |
| 3 −1 1 | 3.3103 | 26.91 | 2 | 446.1 | 7.0 | 30.5 | 2.3 |
| 1 −3 3 | 3.2891 | 27.09 | 2 | 444.2 | 6.8 | 26.4 | 1.7 |
| 2 2 0 | 3.1383 | 28.42 | 2 | 780.3 | 19.1 | 73.9 | 12.2 |
| 2 2 −4 | 3.0993 | 28.78 | 2 | 825.5 | 20.8 | 76.8 | 12.8 |
| 1 3 0 | 2.9750 | 30.01 | 2 | 984.0 | 27.0 | 103.4 | 21.5 |
| 3 1 0 | 2.9694 | 30.07 | 2 | 958.5 | 25.5 | 100.6 | 20.2 |
| 3 1 −4 | 2.9404 | 30.37 | 2 | 894.4 | 21.7 | 112.3 | 24.8 |
| 1 3 −4 | 2.9377 | 30.40 | 2 | 878.4 | 20.9 | 110.4 | 23.9 |
| 1 1 3 | 2.8839 | 30.98 | 2 | 1225.2 | 39.0 | 127.9 | 31.0 |
| 1 1 −5 | 2.8535 | 31.32 | 2 | 1448.6 | 53.3 | 142.7 | 37.8 |
| 0 4 −2 | 2.8419 | 31.45 | 2 | 1990.0 | 99.7 | 233.1 | 99.9 |
| 4 0 −2 | 2.8395 | 31.48 | 2 | 1994.5 | 100.0 | 233.4 | 100.0 |
| −3 3 2 | 2.7730 | 32.26 | 2 | 1825.9 | 79.5 | 196.9 | 68.0 |
| 0 4 −3 | 2.7628 | 32.38 | 2 | 497.0 | 5.8 | 56.7 | 5.6 |
| 3 −3 2 | 2.7628 | 32.38 | 2 | 1833.2 | 79.5 | 199.3 | 69.1 |
| 0 2 3 | 2.7570 | 32.45 | 2 | 1350.6 | 43.0 | 186.2 | 60.1 |
| 2 0 3 | 2.7498 | 32.54 | 2 | 1367.7 | 43.8 | 187.9 | 60.9 |
| 2 0 −5 | 2.7300 | 32.78 | 2 | 1473.5 | 50.0 | 189.7 | 61.2 |
| 0 2 −5 | 2.7240 | 32.85 | 2 | 1450.0 | 48.2 | 186.6 | 59.1 |
| 0 4 0 | 2.6015 | 34.45 | 2 | 1394.7 | 40.2 | 182.2 | 51.5 |
| −2 2 4 | 2.5974 | 34.50 | 2 | 1334.7 | 36.7 | 177.6 | 48.8 |
| 4 0 0 | 2.5940 | 34.55 | 2 | 1332.2 | 36.5 | 173.6 | 46.6 |
| −2 4 1 | 2.5937 | 34.55 | 2 | 1184.7 | 28.8 | 165.1 | 42.1 |
| 2 −2 4 | 2.5863 | 34.66 | 2 | 1347.7 | 37.1 | 180.5 | 50.0 |
| 4 −2 1 | 2.5840 | 34.69 | 2 | 1178.0 | 28.3 | 165.3 | 41.9 |
| −4 2 3 | 2.5812 | 34.73 | 2 | 1196.8 | 29.1 | 161.2 | 39.8 |
| 4 0 −4 | 2.5773 | 34.78 | 2 | 1318.1 | 35.2 | 175.4 | 46.9 |
| 2 −4 3 | 2.5744 | 34.82 | 2 | 1260.1 | 32.1 | 169.4 | 43.7 |
| 0 4 −4 | 2.5737 | 34.83 | 2 | 1302.4 | 34.2 | 173.0 | 45.5 |
| −1 3 3 | 2.4529 | 36.61 | 2 | 1344.8 | 32.7 | 176.7 | 43.4 |
| 3 −1 3 | 2.4427 | 36.76 | 2 | 1341.3 | 32.3 | 175.9 | 42.6 |
| −3 1 5 | 2.4334 | 36.91 | 2 | 1100.3 | 21.5 | 158.9 | 34.5 |
| 1 −3 5 | 2.4250 | 37.04 | 2 | 1082.9 | 20.7 | 156.8 | 33.4 |
| −1 1 5 | 2.4185 | 37.14 | 2 | 411.2 | 3.0 | 68.3 | 6.3 |
| 1 −1 5 | 2.4129 | 37.23 | 2 | 404.5 | 2.9 | 66.2 | 5.9 |
| 2 2 2 | 2.3776 | 37.81 | 2 | 816.6 | 11.2 | 92.7 | 11.2 |
| 3 3 −2 | 2.3618 | 38.07 | 2 | 524.6 | 4.6 | 69.4 | 6.2 |
| 3 3 −4 | 2.3492 | 38.28 | 2 | 429.6 | 3.0 | 73.7 | 7.0 |
| 2 2 −6 | 2.3438 | 38.37 | 2 | 714.5 | 8.3 | 91.7 | 10.7 |
| 1 −5 2 | 2.3435 | 38.38 | 2 | 1546.1 | 39.0 | 223.9 | 63.9 |
| −5 1 2 | 2.3414 | 38.41 | 2 | 1525.2 | 37.9 | 220.4 | 61.8 |
| 4 −4 0 | 2.3148 | 38.87 | 2 | 1967.6 | 61.4 | 275.4 | 94.4 |
| 1 3 2 | 2.3051 | 39.04 | 2 | 805.1 | 10.2 | 119.1 | 17.5 |
| 3 1 2 | 2.3006 | 39.12 | 2 | 818.4 | 10.5 | 121.3 | 18.1 |
| 3 1 −6 | 2.2737 | 39.61 | 2 | 795.9 | 9.6 | 115.1 | 15.9 |
| 1 3 −6 | 2.2705 | 39.66 | 2 | 825.1 | 10.3 | 119.4 | 17.1 |
| 3 3 −1 | 2.2503 | 40.03 | 2 | 1607.0 | 38.4 | 222.4 | 58.4 |
| 3 3 −5 | 2.2287 | 40.44 | 2 | 1558.6 | 35.3 | 210.8 | 51.5 |
| 2 4 −1 | 2.1879 | 41.23 | 2 | 824.7 | 9.5 | 123.8 | 17.2 |
| 4 2 −1 | 2.1854 | 41.28 | 2 | 855.5 | 10.2 | 127.5 | 18.2 |
| 4 2 −5 | 2.1672 | 41.64 | 2 | 810.4 | 8.9 | 123.6 | 16.8 |
| 2 4 −5 | 2.1664 | 41.66 | 2 | 871.2 | 10.3 | 132.0 | 19.2 |
| −2 4 3 | 2.1120 | 42.78 | 2 | 544.9 | 3.8 | 95.3 | 9.5 |
| 4 −2 3 | 2.1023 | 42.99 | 2 | 553.6 | 3.9 | 95.8 | 9.6 |
| −4 2 5 | 2.0993 | 43.05 | 2 | 618.6 | 4.8 | 93.3 | 9.0 |
| 2 −4 5 | 2.0912 | 43.23 | 2 | 601.7 | 4.5 | 91.0 | 8.5 |
| 0 2 5 | 1.9668 | 46.11 | 2 | 615.4 | 4.1 | 87.4 | 7.0 |
| 2 0 5 | 1.9629 | 46.21 | 2 | 603.3 | 3.9 | 86.6 | 6.9 |
| 2 −6 2 | 1.9474 | 46.60 | 2 | 724.1 | 5.5 | 93.6 | 7.9 |
| −6 2 2 | 1.9458 | 46.64 | 2 | 736.9 | 5.7 | 94.4 | 8.0 |
| 3 3 1 | 1.9167 | 47.39 | 2 | 439.6 | 2.0 | 83.6 | 6.2 |
| −1 3 5 | 1.8474 | 49.29 | 2 | 1267.1 | 14.9 | 161.3 | 21.4 |
| 3 −1 5 | 1.8411 | 49.47 | 2 | 1242.1 | 14.2 | 158.6 | 20.6 |
| −3 1 7 | 1.8351 | 49.64 | 2 | 1265.0 | 14.6 | 170.9 | 23.8 |
| 1 −3 7 | 1.8295 | 49.80 | 2 | 1299.7 | 15.3 | 177.3 | 25.4 |
| 2 2 4 | 1.8156 | 50.21 | 2 | 530.4 | 2.5 | 104.6 | 8.7 |
| 6 0 −5 | 1.8076 | 50.45 | 2 | 538.7 | 2.6 | 91.9 | 6.7 |
| 0 6 −5 | 1.8061 | 50.49 | 2 | 556.4 | 2.7 | 96.6 | 7.4 |
| 2 2 −8 | 1.7929 | 50.89 | 2 | 566.2 | 2.8 | 108.1 | 9.1 |
| −5 5 2 | 1.7779 | 51.35 | 2 | 1032.5 | 9.0 | 153.3 | 18.1 |
| 5 −5 2 | 1.7734 | 51.49 | 2 | 990.2 | 8.3 | 145.8 | 16.3 |
| 4 4 −2 | 1.7354 | 52.70 | 2 | 1509.4 | 18.2 | 210.6 | 32.7 |
| 4 4 −6 | 1.7221 | 53.14 | 2 | 1625.5 | 20.7 | 212.1 | 32.7 |
| 3 5 −2 | 1.7064 | 53.67 | 2 | 582.1 | 2.6 | 92.4 | 6.1 |
| 5 3 −2 | 1.7051 | 53.72 | 2 | 594.1 | 2.7 | 93.3 | 6.2 |
| 3 5 −6 | 1.6930 | 54.13 | 2 | 558.4 | 2.3 | 93.3 | 6.1 |
| 0 4 4 | 1.6928 | 54.14 | 2 | 460.0 | 1.6 | 97.1 | 6.6 |
| −2 4 5 | 1.6883 | 54.29 | 2 | 1105.1 | 9.1 | 140.4 | 13.8 |
| 4 0 4 | 1.6877 | 54.31 | 2 | 452.4 | 1.5 | 95.8 | 6.4 |
| 4 −2 5 | 1.6811 | 54.54 | 2 | 1082.3 | 8.6 | 135.7 | 12.8 |
| −4 2 7 | 1.6788 | 54.63 | 2 | 1085.6 | 8.7 | 149.9 | 15.6 |
| 4 0 −8 | 1.6739 | 54.80 | 2 | 454.6 | 1.5 | 93.7 | 6.1 |
| 2 −4 7 | 1.6724 | 54.85 | 2 | 1065.2 | 8.3 | 147.1 | 14.9 |
| 0 4 −8 | 1.6699 | 54.94 | 2 | 505.6 | 1.9 | 101.7 | 7.1 |
| 0 6 1 | 1.6309 | 56.37 | 2 | 1350.4 | 12.5 | 171.0 | 19.3 |
| 6 0 1 | 1.6257 | 56.57 | 2 | 1372.5 | 12.8 | 174.6 | 20.1 |
| 1 −7 1 | 1.6156 | 56.95 | 2 | 864.8 | 5.0 | 141.6 | 13.1 |
| 6 0 −7 | 1.6134 | 57.04 | 2 | 1491.1 | 14.8 | 181.4 | 21.4 |
| −7 1 1 | 1.6115 | 57.11 | 2 | 847.4 | 4.8 | 138.9 | 12.5 |
| 0 6 −7 | 1.6104 | 57.15 | 2 | 1555.2 | 16.1 | 189.2 | 23.2 |
| −7 1 5 | 1.6062 | 57.32 | 2 | 753.7 | 3.7 | 120.6 | 9.4 |
| 1 −7 5 | 1.6048 | 57.37 | 2 | 820.8 | 4.4 | 130.5 | 11.0 |
| 3 −7 0 | 1.5970 | 57.68 | 2 | 1329.7 | 11.5 | 172.3 | 19.0 |
| 7 −3 0 | 1.5927 | 57.85 | 2 | 1299.1 | 10.9 | 169.0 | 18.1 |
| −7 3 4 | 1.5908 | 57.92 | 2 | 1234.2 | 9.8 | 177.7 | 20.0 |
| 3 −7 4 | 1.5886 | 58.01 | 2 | 1227.2 | 9.7 | 177.9 | 20.0 |
| 3 3 3 | 1.5850 | 58.15 | 2 | 1545.7 | 15.3 | 202.3 | 25.8 |
| 0 0 8 | 1.5640 | 59.01 | 2 | 1095.5 | 7.4 | 165.4 | 16.8 |
| 3 3 −9 | 1.5625 | 59.07 | 2 | 1544.3 | 14.7 | 216.4 | 28.8 |
| −4 6 3 | 1.5615 | 59.12 | 2 | 1413.3 | 12.3 | 221.8 | 30.2 |
| −6 4 5 | 1.5561 | 59.34 | 2 | 1473.6 | 13.2 | 219.3 | 29.4 |
| 6 −4 3 | 1.5550 | 59.39 | 2 | 1392.4 | 11.8 | 218.1 | 29.0 |
| 1 7 −4 | 1.5547 | 59.40 | 2 | 1256.5 | 9.6 | 173.0 | 18.2 |
| 7 1 −4 | 1.5535 | 59.45 | 2 | 1207.5 | 8.9 | 167.0 | 17.0 |
| 4 −6 5 | 1.5506 | 59.57 | 2 | 1509.0 | 13.8 | 223.9 | 30.4 |
| 6 −6 0 | 1.5432 | 59.89 | 2 | 1965.6 | 23.1 | 306.5 | 56.6 |
| 1 1 7 | 1.5329 | 60.33 | 2 | 1577.5 | 14.6 | 240.7 | 34.5 |
| 1 1 −9 | 1.5237 | 60.73 | 2 | 1389.0 | 11.2 | 216.8 | 27.7 |
| 1 5 3 | 1.5015 | 61.73 | 2 | 785.1 | 3.4 | 120.9 | 8.4 |
| 5 1 3 | 1.4977 | 61.90 | 2 | 764.8 | 3.2 | 119.1 | 8.1 |
| 5 1 −9 | 1.4818 | 62.65 | 2 | 737.4 | 2.9 | 102.6 | 5.9 |
| 1 5 −9 | 1.4792 | 62.77 | 2 | 758.4 | 3.1 | 105.6 | 6.3 |
| −3 7 2 | 1.4639 | 63.50 | 2 | 1003.1 | 5.3 | 161.3 | 14.4 |
| 7 −3 2 | 1.4581 | 63.78 | 2 | 978.2 | 5.0 | 159.9 | 14.0 |
| −7 3 6 | 1.4551 | 63.93 | 2 | 1008.5 | 5.3 | 159.0 | 13.8 |
| 3 −7 6 | 1.4510 | 64.13 | 2 | 1006.3 | 5.2 | 162.0 | 14.3 |
| 3 3 4 | 1.4432 | 64.52 | 2 | 732.9 | 2.7 | 121.4 | 8.0 |
| 2 −8 1 | 1.4317 | 65.10 | 2 | 787.9 | 3.1 | 132.9 | 9.4 |
| −8 2 1 | 1.4282 | 65.28 | 2 | 788.1 | 3.1 | 132.3 | 9.3 |
| −8 2 5 | 1.4249 | 65.45 | 2 | 759.5 | 2.8 | 128.9 | 8.8 |
| 2 −8 5 | 1.4237 | 65.51 | 2 | 784.9 | 3.0 | 136.3 | 9.8 |
| 1 7 0 | 1.4005 | 66.74 | 2 | 836.3 | 3.3 | 116.6 | 7.0 |
| 7 1 0 | 1.3970 | 66.92 | 2 | 811.9 | 3.1 | 113.0 | 6.5 |
| 7 1 −8 | 1.3858 | 67.54 | 2 | 816.9 | 3.1 | 121.4 | 7.5 |
| 1 7 −8 | 1.3841 | 67.64 | 2 | 777.3 | 2.8 | 117.6 | 7.0 |
| 0 4 6 | 1.3785 | 67.94 | 2 | 700.2 | 2.2 | 113.6 | 6.5 |
| −2 4 7 | 1.3755 | 68.11 | 2 | 713.1 | 2.3 | 127.5 | 8.1 |
| 4 0 6 | 1.3749 | 68.15 | 2 | 716.6 | 2.3 | 116.7 | 6.8 |
| 4 −2 7 | 1.3703 | 68.41 | 2 | 722.1 | 2.3 | 129.2 | 8.3 |
| −4 2 9 | 1.3686 | 68.50 | 2 | 788.4 | 2.8 | 133.6 | 8.9 |
| −4 6 5 | 1.3653 | 68.69 | 2 | 1280.5 | 7.3 | 195.9 | 19.0 |
| 4 0 −10 | 1.3650 | 68.71 | 2 | 774.7 | 2.7 | 110.0 | 6.0 |
| 2 −4 9 | 1.3639 | 68.77 | 2 | 815.6 | 2.9 | 139.2 | 9.6 |
| −6 4 7 | 1.3601 | 68.99 | 2 | 1242.5 | 6.8 | 179.7 | 15.9 |
| 6 −4 5 | 1.3589 | 69.06 | 2 | 1290.0 | 7.3 | 200.8 | 19.8 |
| 3 5 2 | 1.3578 | 69.13 | 2 | 783.0 | 2.7 | 148.7 | 10.8 |
| 5 3 2 | 1.3564 | 69.21 | 2 | 741.9 | 2.4 | 142.3 | 9.9 |
| 4 −6 7 | 1.3545 | 69.32 | 2 | 1270.2 | 7.0 | 184.5 | 16.6 |
| 3 7 −3 | 1.3468 | 69.77 | 2 | 1179.3 | 6.0 | 196.0 | 18.6 |
| 7 3 −3 | 1.3454 | 69.86 | 2 | 1129.5 | 5.5 | 188.1 | 17.1 |

## Limits

Texture, absorption, anomalous scattering and diffuse scattering are left out. Each ordering is periodic, so lines that come only from its order would be weaker, broader or absent in a disordered sample.
